# The orderings of YbUCr2Se6 on framework F4

The nominal charges in YbUCr2Se6 are Yb +3, U +3, Cr +3 and Se -2. This lists ways in which its elements can be arranged on one framework, each relaxed, atoms and cell together. These energies come from the open learned potential PET-OMat (pet-omat-s v1.0.0), an open potential that learned PBE, not from DFT, and are for static structures at zero pressure.

Framework F4 was taken from state S634. In its cell of 60 atoms, Yb and U share sites, which gives 924 arrangements. With the shared sites taken as alike it has space group P1, and 1 symmetry operations map the cell on itself. 347 distinct ones were relaxed. A lattice cluster expansion proposed most of them, by importance sampling, but every energy is the potential's own.

The mean cell, in Å and degrees: a 9.548, b 9.527, c 15.040, α 91.5, β 95.7, γ 90.3
Its other atoms, in fractional coordinates:
Cr 0.769 0.239 0.511
Cr 0.747 0.249 0.829
Cr 0.751 0.748 0.835
Cr 0.244 0.252 0.830
Cr 0.261 0.773 0.155
Cr 0.760 0.767 0.150
Cr 0.259 0.231 0.490
Cr 0.769 0.731 0.520
Cr 0.248 0.754 0.833
Cr 0.260 0.745 0.503
Cr 0.246 0.274 0.151
Cr 0.740 0.274 0.171
Se 0.490 0.196 0.768
Se 0.308 0.027 0.213
Se 0.006 0.161 0.457
Se 0.178 0.697 0.669
Se 0.332 0.503 0.853
Se 0.694 0.659 0.365
Se 0.665 0.296 0.993
Se 0.688 0.984 0.477
Se 0.164 0.294 0.670
Se 0.001 0.309 0.880
Se 0.860 0.485 0.554
Se 0.855 0.522 0.191
Se 0.008 0.844 0.129
Se 0.189 0.325 0.307
Se 0.729 0.300 0.350
Se 0.514 0.307 0.532
Se 0.002 0.795 0.453
Se 0.318 0.995 0.550
Se 0.281 0.729 0.333
Se 0.006 0.698 0.893
Se 0.162 0.000 0.800
Se 0.681 0.690 0.989
Se 0.219 0.489 0.493
Se 0.514 0.701 0.178
Se 0.493 0.353 0.196
Se 0.730 0.012 0.216
Se 0.496 0.808 0.783
Se 0.328 0.825 0.994
Se 0.188 0.522 0.095
Se 0.517 0.689 0.557
Se 0.988 0.212 0.106
Se 0.824 0.172 0.675
Se 0.695 0.497 0.773
Se 0.838 0.801 0.683
Se 0.796 0.001 0.894
Se 0.316 0.203 0.995
The shared sites:
1 0.510 0.022 0.918
2 0.081 0.004 0.978
3 0.591 0.978 0.648
4 0.980 0.507 0.736
5 0.031 0.062 0.269
6 0.904 0.490 0.013
7 0.041 0.986 0.613
8 0.453 0.480 0.376
9 0.954 0.495 0.382
10 0.455 0.504 0.034
11 0.528 0.891 0.321
12 0.403 0.485 0.672

Each line gives the elements on the shared sites in that order, the space group before relaxing if it isn't P1, the number of arrangements that symmetry makes the same as this one, the relaxed volume in Å³/atom, and the energy in meV per atom above the lowest state of YbUCr2Se6 that the search found. These are the 100 lowest of the 347, in no order.

U Yb Yb Yb Yb Yb U U U U Yb U, ×1, 22.83, +68.2
Yb U U Yb U Yb U U U Yb Yb Yb, ×1, 22.75, +67.5
Yb Yb U U Yb U Yb U U Yb Yb U, ×1, 22.71, +68.1
Yb Yb U U Yb Yb U U U Yb U Yb, ×1, 22.82, +67.4
U Yb Yb U Yb U U U Yb Yb Yb U, ×1, 22.64, +69.3
U Yb Yb U Yb Yb U U U Yb Yb U, ×1, 22.68, +65.8
Yb Yb U U Yb Yb U U U U Yb Yb, ×1, 22.75, +67.9
U Yb Yb U U Yb Yb U U Yb Yb U, ×1, 22.58, +68.1
U U Yb U Yb Yb Yb U U Yb Yb U, ×1, 22.69, +67.3
Yb Yb U Yb Yb Yb U U U U U Yb, ×1, 22.89, +68.5
U Yb Yb Yb Yb Yb U U U Yb U U, ×1, 22.84, +68.0
Yb Yb Yb Yb Yb U U U U Yb U U, ×1, 22.87, +66.6
Yb U Yb U Yb Yb U U U Yb U Yb, ×1, 22.82, +67.7
Yb U Yb U Yb U Yb U U Yb Yb U, ×1, 22.73, +67.6
Yb Yb Yb U U U Yb U U Yb Yb U, ×1, 22.62, +67.8
Yb Yb Yb U Yb U U U U Yb Yb U, ×1, 22.72, +65.5
Yb U Yb Yb Yb U Yb U U U Yb U, ×1, 22.88, +69.0
Yb Yb Yb U U Yb U U U U Yb Yb, ×1, 22.73, +67.5
Yb U Yb Yb Yb Yb U U U U U Yb, ×1, 22.91, +68.2
U Yb U U Yb Yb Yb U U Yb Yb U, ×1, 22.68, +67.8
U Yb U Yb Yb U U U U Yb Yb Yb, ×1, 22.76, +68.8
Yb U Yb U U Yb Yb U U U Yb Yb, ×1, 22.71, +69.0
Yb Yb Yb Yb Yb U U U U U Yb U, ×1, 22.86, +66.2
Yb U Yb U Yb Yb U U U U Yb Yb, ×1, 22.75, +67.9
Yb Yb Yb Yb U Yb U U U U U Yb, ×1, 22.80, +67.8
Yb U Yb U U Yb U U Yb Yb Yb U, ×1, 22.61, +67.8
Yb U Yb Yb U Yb Yb U U Yb U U, ×1, 22.70, +69.1
Yb U Yb Yb Yb Yb U U U Yb U U, ×1, 22.87, +65.8
Yb Yb Yb U U Yb U U U Yb Yb U, ×1, 22.63, +65.8
Yb Yb Yb Yb U Yb U U U Yb U U, ×1, 22.75, +67.0
Yb U Yb U Yb Yb U U U Yb Yb U, ×1, 22.73, +64.8
Yb U Yb U U Yb Yb U U Yb Yb U, ×1, 22.62, +66.6
Yb Yb Yb Yb U Yb U U U U Yb U, ×1, 22.77, +65.9
U U Yb U U Yb Yb Yb Yb U Yb U, ×1, 22.76, +67.8
Yb U Yb U Yb U U U Yb Yb Yb U, ×1, 22.76, +68.8
Yb Yb Yb U U U U U Yb Yb Yb U, ×1, 22.63, +69.1
U Yb Yb U U Yb U Yb Yb U Yb U, ×1, 22.79, +69.3
Yb Yb Yb U Yb U U U U U Yb Yb, ×1, 22.81, +67.5
Yb U Yb Yb Yb Yb U U U U Yb U, ×1, 22.85, +65.6
U U U Yb Yb Yb U U U Yb Yb Yb, ×1, 22.80, +69.3
Yb U U Yb Yb U U U U Yb Yb Yb, ×1, 22.87, +68.9
Yb Yb U U Yb Yb U U U Yb Yb U, ×1, 22.72, +65.2
U Yb Yb U Yb Yb U U U U Yb Yb, ×1, 22.73, +69.2
Yb Yb U Yb Yb Yb U U U Yb U U, ×1, 22.85, +66.4
Yb U Yb U Yb Yb U Yb U Yb U U, ×1, 22.77, +69.3
Yb U U U Yb Yb Yb U U Yb Yb U, ×1, 22.73, +67.6
Yb Yb U Yb U U U U U Yb Yb Yb, ×1, 22.74, +67.5
Yb Yb U Yb Yb Yb U U U U Yb U, ×1, 22.79, +67.1
U Yb Yb U Yb U Yb U U Yb Yb U, ×1, 22.67, +67.5
Yb U Yb U Yb Yb Yb U U U Yb U, ×1, 22.76, +67.7
Yb Yb Yb Yb Yb Yb U U U U U U, ×1, 22.88, +66.3
Yb Yb Yb U Yb Yb U U U U Yb U, ×1, 22.76, +65.9
Yb U Yb Yb Yb Yb Yb U U U U U, ×1, 22.88, +69.3
Yb U Yb Yb U Yb U U U Yb Yb U, ×1, 22.71, +65.8
Yb Yb Yb U Yb Yb U U U Yb U U, ×1, 22.76, +65.9
Yb U Yb Yb Yb U U U U Yb U Yb, ×1, 22.91, +69.1
Yb Yb Yb U U Yb Yb U U Yb U U, ×1, 22.64, +69.1
Yb Yb Yb Yb U U U U U Yb U Yb, ×1, 22.78, +68.5
Yb U Yb U Yb Yb Yb U U Yb U U, ×1, 22.83, +67.9
Yb U U U Yb Yb U Yb U Yb Yb U, ×1, 22.73, +68.9
Yb U Yb U Yb U U U U Yb Yb Yb, ×1, 22.73, +68.0
Yb U Yb U U U Yb U U Yb Yb Yb, ×1, 22.68, +68.3
U Yb Yb Yb Yb U U U U Yb Yb U, ×1, 22.76, +67.3
U U Yb U U Yb Yb U U Yb Yb Yb, ×1, 22.64, +68.9
Yb Yb U Yb Yb U U U U U Yb Yb, ×1, 22.86, +68.0
U U Yb U Yb Yb U U U Yb Yb Yb, ×1, 22.70, +68.1
Yb Yb Yb U U U U Yb U U Yb Yb, ×1, 22.78, +68.8
Yb U Yb Yb U Yb U Yb U U Yb U, ×1, 22.78, +68.0
Yb Yb U U Yb Yb Yb U U U Yb U, ×1, 22.76, +69.1
Yb U U Yb Yb Yb U U U Yb Yb U, ×1, 22.77, +66.4
Yb Yb U U Yb U U U U Yb Yb Yb, ×1, 22.76, +66.7
Yb U U Yb U Yb Yb U U Yb Yb U, ×1, 22.72, +69.0
Yb Yb U Yb Yb U U U U Yb U Yb, ×1, 22.86, +68.1
Yb U Yb U U Yb U Yb U Yb Yb U, ×1, 22.69, +68.5
Yb Yb U Yb U Yb U U U Yb Yb U, ×1, 22.71, +67.3
U Yb Yb U Yb U U U U Yb Yb Yb, ×1, 22.70, +67.4
U Yb Yb U U U Yb U U Yb Yb Yb, ×1, 22.63, +69.2
U U Yb Yb Yb Yb U U U Yb Yb U, ×1, 22.81, +66.8
Yb Yb U Yb U Yb U U U U Yb Yb, ×1, 22.80, +68.1
U Yb Yb Yb U Yb U U U Yb Yb U, ×1, 22.70, +68.6
Yb Yb Yb Yb U U U Yb U U Yb U, ×1, 22.82, +68.5
Yb U Yb U U Yb U Yb U U Yb Yb, ×1, 22.76, +69.1
Yb U U U Yb Yb U U U Yb Yb Yb, ×1, 22.72, +67.2
Yb U U U U Yb Yb U U Yb Yb Yb, ×1, 22.68, +68.6
Yb Yb U Yb Yb U U U U Yb Yb U, ×1, 22.81, +66.6
U Yb Yb U Yb Yb Yb U U U Yb U, ×1, 22.73, +68.9
U U Yb Yb U U Yb Yb Yb U Yb U, ×1, 22.77, +69.1
Yb Yb Yb U Yb Yb U U U U U Yb, ×1, 22.85, +68.3
Yb U Yb Yb U Yb U U U U Yb Yb, ×1, 22.79, +67.1
Yb Yb Yb U Yb U Yb U U U Yb U, ×1, 22.76, +68.4
U Yb U Yb Yb Yb U U U Yb Yb U, ×1, 22.71, +67.6
Yb U Yb U Yb Yb U U Yb Yb U U, ×1, 22.80, +68.8
Yb U Yb U U Yb U U U Yb Yb Yb, ×1, 22.67, +66.7
Yb U Yb U Yb Yb U U Yb U Yb U, ×1, 22.75, +69.3
U U Yb U U U Yb Yb Yb Yb Yb U, ×1, 22.75, +68.2
Yb Yb Yb Yb U U U U U Yb Yb U, ×1, 22.75, +66.7
Yb U Yb Yb Yb U U U U Yb Yb U, ×1, 22.83, +66.5
Yb U Yb Yb U U Yb U U Yb Yb U, ×1, 22.71, +68.6
Yb Yb U U Yb U U Yb U Yb Yb U, ×1, 22.71, +69.3
Yb Yb Yb U Yb U Yb U U Yb U U, ×1, 22.81, +68.8

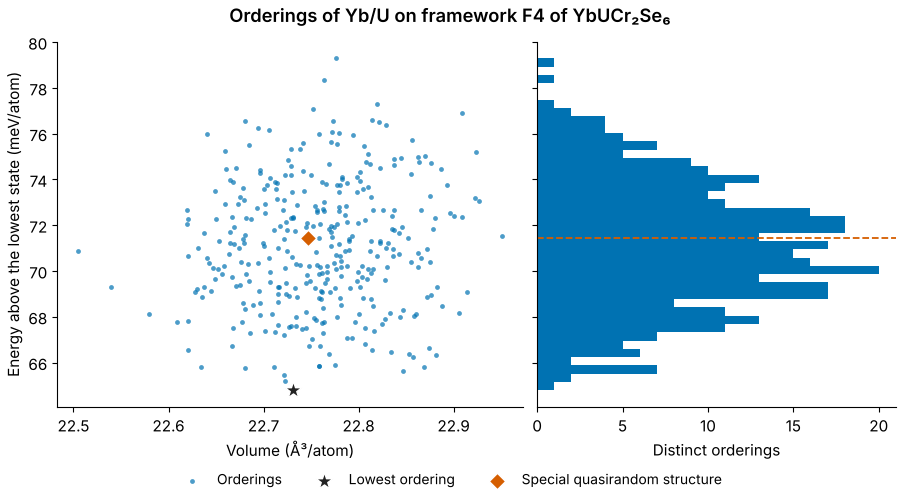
A sample of 347 orderings of Yb/U in the 60-atom cell of framework F4, weighted towards low energies, lies from +64.8 to +79.3 meV/atom once relaxed. The special quasirandom structure lies at +71.4.
